# Vibrations at the zone centre, in DFT: Na4SrTe2F2, polymorph F1

The nominal charges in Na4SrTe2F2 are Na +1, Sr +2, Te -2 and F -1.

The state of this polymorph that was run is F1-1.

## The relaxed cell

Frequencies are curvatures of the energy at its minimum, and a low one moves a lot with a small error in the structure. So the cell and the atoms were relaxed again with the settings that give the forces: r²SCAN+rVV10 in our DFT code, with projector-augmented waves up to 500 eV and a mesh of 5×4×2 k-points through Γ. All the runs here are without spin polarisation or spin–orbit coupling. Our DFT code's steps follow, between which the energy can also shift slightly as the basis follows the cell. The aim was forces under 0.004 eV/Å and stresses under 0.01 GPa.

| Step | Energy above the lowest (meV/atom) | Largest force component (eV/Å) | Pressure (GPa) |
| --- | --- | --- | --- |
| 1 | 0.030 | 0.0193 | 0.079 |
| 2 | 0.011 | 0.0080 | 0.062 |
| 3 | 0.003 | 0.0068 | 0.001 |
| 4 | 0.000 | 0.0013 | 0.003 |

The volume went from 21.992 to 22.039 Å³ per atom. The total energy at rest is -2791.5733 eV per atom, which compares only with runs of the same build and settings. The space group is Cmcm and the point group mmm. The gap on this mesh is 3.04 eV. The primitive cell that it returned, averaged over that symmetry, has these vectors, as rows in Å. They fix the Cartesian axes x, y and z of every tensor below:

```
  4.5585    0.0000    0.0000
  0.0000    0.0000    6.6182
  2.2793  -13.1489    0.0000
```

The conventional cell, to whose axes a, b and c the modes' labels refer, is:

```
 4.5585   0.0000   0.0000
 0.0000  26.2979   0.0000
 0.0000   0.0000   6.6182
```

| Atom | Fractional coordinates in the primitive cell |
| --- | --- |
| F1 | 0.67947 0.75000 0.64107 |
| F2 | 0.32053 0.25000 0.35893 |
| F3 | 0.43772 0.75000 0.12455 |
| F4 | 0.56228 0.25000 0.87545 |
| Na1 | 0.62418 0.49776 0.75163 |
| Na2 | 0.37582 0.99776 0.24837 |
| Na3 | 0.93873 0.75000 0.12253 |
| Na4 | 0.06127 0.25000 0.87747 |
| Na5 | 0.50000 0.50000 0.00000 |
| Na6 | 0.50000 0.00000 0.00000 |
| Na7 | 0.62418 0.00224 0.75163 |
| Na8 | 0.37582 0.50224 0.24837 |
| Sr1 | 0.21317 0.75000 0.57366 |
| Sr2 | 0.78683 0.25000 0.42634 |
| Te1 | 0.93666 0.25000 0.12667 |
| Te2 | 0.06334 0.75000 0.87333 |
| Te3 | 0.81224 0.75000 0.37552 |
| Te4 | 0.18776 0.25000 0.62448 |

## Displaced cells and force constants

Each atom that symmetry doesn't relate to an earlier one was moved by 0.015 Å, in as many directions as its site's symmetry needs, and in both senses unless symmetry turns one into the other. That takes 18 cells, where there would be 108 without symmetry. Our DFT code returned these energies in eV (at zero smearing) and forces along x, y and z in eV/Å, with the shifts in Å:

```
at rest; energy -50248.319053
F1 -0.00001 -0.00094 0.00000
F2 0.00001 0.00094 0.00000
F3 0.00000 -0.00118 0.00000
F4 0.00000 0.00118 0.00000
Na1 0.00000 -0.00062 0.00127
Na2 0.00000 0.00062 0.00127
Na3 0.00000 0.00054 0.00000
Na4 0.00000 -0.00054 0.00000
Na5 0.00000 0.00000 0.00000
Na6 0.00000 0.00000 0.00000
Na7 0.00000 -0.00062 -0.00127
Na8 0.00000 0.00062 -0.00127
Sr1 0.00000 -0.00056 0.00000
Sr2 0.00000 0.00056 0.00000
Te1 0.00001 -0.00094 0.00000
Te2 -0.00001 0.00094 0.00000
Te3 -0.00003 -0.00034 0.00000
Te4 0.00003 0.00034 0.00000

F1 moved by 0.00230 -0.01324 0.00666; energy -50248.318557
F1 -0.00950 0.06251 -0.02407
F2 0.00001 0.00063 0.00000
F3 0.00006 -0.00557 0.00003
F4 0.00000 0.00063 0.00043
Na1 0.00042 -0.00933 -0.00122
Na2 0.00000 0.00246 0.00260
Na3 0.00004 0.00432 -0.00006
Na4 0.00000 -0.00048 -0.00010
Na5 -0.00004 0.00230 0.00141
Na6 -0.00004 0.00240 -0.00140
Na7 0.00040 -0.02197 0.01766
Na8 -0.00001 0.00246 -0.00259
Sr1 0.00684 -0.02213 0.00404
Sr2 -0.00001 0.00074 -0.00064
Te1 -0.00001 -0.00494 -0.00018
Te2 0.00084 -0.00725 -0.00080
Te3 0.00014 -0.01208 -0.00078
Te4 0.00084 0.00530 0.00568

F1 moved by -0.00230 0.01324 -0.00666; energy -50248.318542
F1 0.01010 -0.06301 0.02196
F2 0.00000 0.00122 0.00000
F3 -0.00006 0.00321 -0.00002
F4 0.00000 0.00174 -0.00041
Na1 -0.00044 0.00812 0.00370
Na2 0.00001 -0.00122 -0.00006
Na3 -0.00004 -0.00325 0.00006
Na4 0.00000 -0.00060 0.00009
Na5 0.00003 -0.00231 -0.00141
Na6 0.00003 -0.00239 0.00140
Na7 -0.00046 0.01914 -0.01821
Na8 0.00000 -0.00123 0.00005
Sr1 -0.00742 0.02108 -0.00389
Sr2 0.00000 0.00041 0.00067
Te1 0.00003 0.00306 0.00018
Te2 -0.00082 0.00909 0.00077
Te3 -0.00019 0.01156 0.00083
Te4 -0.00079 -0.00462 -0.00570

F3 moved by 0.00230 -0.01324 0.00666; energy -50248.318651
F1 0.00005 -0.00532 0.00002
F2 0.00000 0.00038 0.00043
F3 -0.00934 0.04851 -0.02338
F4 0.00000 0.00064 0.00029
Na1 -0.00002 0.00160 -0.00002
Na2 0.00053 -0.01115 0.00836
Na3 0.00517 -0.00884 0.00302
Na4 0.00000 -0.00046 -0.00007
Na5 0.00056 -0.00934 0.00444
Na6 0.00055 -0.00676 0.00127
Na7 -0.00003 0.00153 0.00003
Na8 0.00054 -0.00649 -0.00063
Sr1 -0.00002 0.00584 -0.00005
Sr2 0.00001 0.00216 -0.00004
Te1 0.00101 0.00440 0.00727
Te2 0.00047 -0.00634 -0.00046
Te3 0.00048 -0.00729 -0.00042
Te4 0.00003 -0.00308 -0.00006

F3 moved by -0.00230 0.01324 -0.00666; energy -50248.318620
F1 -0.00007 0.00345 -0.00002
F2 0.00001 0.00150 -0.00041
F3 0.00936 -0.05078 0.02327
F4 0.00000 0.00171 -0.00031
Na1 0.00002 -0.00283 0.00257
Na2 -0.00054 0.01118 -0.00459
Na3 -0.00519 0.00991 -0.00301
Na4 0.00000 -0.00059 0.00007
Na5 -0.00054 0.01044 -0.00556
Na6 -0.00055 0.00686 -0.00116
Na7 0.00002 -0.00276 -0.00258
Na8 -0.00054 0.00762 -0.00203
Sr1 0.00003 -0.00696 0.00005
Sr2 -0.00002 -0.00106 0.00004
Te1 -0.00100 -0.00629 -0.00727
Te2 -0.00050 0.00826 0.00049
Te3 -0.00052 0.00656 0.00040
Te4 0.00003 0.00377 0.00006

Na1 moved by 0.00256 -0.01478 0.00000; energy -50248.318684
F1 0.00049 -0.01695 -0.01261
F2 0.00000 0.00299 -0.00001
F3 -0.00002 0.00125 -0.00008
F4 0.00060 -0.00929 -0.00488
Na1 -0.00472 0.04968 0.02354
Na2 0.00001 -0.00117 0.00061
Na3 -0.00001 -0.00145 0.00004
Na4 0.00107 -0.00102 -0.00411
Na5 -0.00016 -0.00943 0.00017
Na6 0.00001 -0.00257 -0.00032
Na7 -0.00027 0.00717 -0.00074
Na8 0.00000 -0.00119 -0.00062
Sr1 0.00084 -0.00553 -0.00517
Sr2 0.00001 -0.00495 0.00049
Te1 0.00001 0.00282 0.00010
Te2 0.00122 -0.00698 0.00191
Te3 -0.00004 0.00314 0.00013
Te4 0.00098 -0.00654 0.00155

Na1 moved by -0.00256 0.01478 0.00000; energy -50248.318666
F1 -0.00047 0.01573 0.01361
F2 0.00001 -0.00112 0.00001
F3 0.00002 -0.00362 0.00008
F4 -0.00061 0.01104 0.00422
Na1 0.00470 -0.05088 -0.02136
Na2 0.00000 0.00240 0.00193
Na3 0.00002 0.00252 -0.00003
Na4 -0.00103 -0.00002 0.00406
Na5 0.00015 0.00925 -0.00017
Na6 -0.00001 0.00258 0.00032
Na7 0.00026 -0.00840 -0.00180
Na8 0.00000 0.00241 -0.00193
Sr1 -0.00087 0.00443 0.00527
Sr2 -0.00002 0.00609 -0.00052
Te1 0.00000 -0.00470 -0.00010
Te2 -0.00112 0.00877 -0.00178
Te3 -0.00001 -0.00383 -0.00014
Te4 -0.00103 0.00733 -0.00167

Na1 moved by 0.00000 0.00000 0.01500; energy -50248.318658
F1 -0.00001 0.01122 0.01798
F2 0.00001 0.00244 0.00001
F3 0.00000 0.00029 0.00001
F4 0.00000 0.00411 0.00774
Na1 0.00000 -0.02368 -0.05394
Na2 0.00001 -0.00006 0.00167
Na3 0.00000 -0.00065 -0.00001
Na4 0.00000 0.00471 0.00226
Na5 0.00000 0.00012 -0.00333
Na6 0.00000 0.00029 0.00263
Na7 -0.00001 -0.00007 0.01586
Na8 0.00000 -0.00005 -0.00167
Sr1 0.00000 0.00739 0.00203
Sr2 0.00000 -0.00188 0.00003
Te1 0.00001 -0.00059 -0.00003
Te2 -0.00001 -0.00174 0.00466
Te3 -0.00003 -0.00037 -0.00003
Te4 0.00003 -0.00149 0.00414

Na1 moved by 0.00000 0.00000 -0.01500; energy -50248.318623
F1 -0.00001 -0.01189 -0.01682
F2 0.00001 -0.00057 -0.00001
F3 0.00000 -0.00265 -0.00001
F4 0.00000 -0.00243 -0.00838
Na1 0.00000 0.02190 0.05598
Na2 0.00001 0.00129 0.00087
Na3 0.00000 0.00171 0.00001
Na4 0.00000 -0.00583 -0.00224
Na5 0.00000 -0.00009 0.00333
Na6 0.00000 -0.00030 -0.00262
Na7 -0.00001 -0.00115 -0.01842
Na8 0.00000 0.00128 -0.00088
Sr1 0.00000 -0.00846 -0.00205
Sr2 0.00000 0.00300 -0.00004
Te1 0.00001 -0.00129 0.00004
Te2 -0.00001 0.00350 -0.00453
Te3 -0.00003 -0.00031 0.00003
Te4 0.00003 0.00229 -0.00426

Na3 moved by 0.00230 -0.01324 0.00666; energy -50248.318832
F1 0.00003 0.00285 -0.00006
F2 0.00001 0.00099 -0.00010
F3 0.00519 -0.01055 0.00302
F4 0.00000 0.00125 -0.00007
Na1 -0.00001 -0.00241 0.00231
Na2 0.00097 -0.00167 0.00695
Na3 -0.00981 0.02567 -0.01085
Na4 0.00000 -0.00061 0.00008
Na5 0.00096 -0.00197 0.00579
Na6 0.00098 0.00176 -0.00369
Na7 -0.00002 -0.00238 -0.00232
Na8 0.00095 0.00205 -0.00492
Sr1 -0.00001 -0.00586 0.00011
Sr2 0.00000 -0.00070 -0.00003
Te1 0.00041 -0.00587 0.00278
Te2 0.00017 -0.00278 0.00043
Te3 0.00017 -0.00315 0.00044
Te4 0.00003 0.00338 0.00013

Na3 moved by -0.00230 0.01324 -0.00666; energy -50248.318846
F1 -0.00005 -0.00472 0.00006
F2 0.00001 0.00087 0.00009
F3 -0.00517 0.00820 -0.00302
F4 0.00000 0.00112 0.00007
Na1 0.00001 0.00119 0.00024
Na2 -0.00091 0.00291 -0.00435
Na3 0.00980 -0.02468 0.01084
Na4 0.00000 -0.00046 -0.00009
Na5 -0.00101 0.00197 -0.00585
Na6 -0.00099 -0.00183 0.00367
Na7 0.00001 0.00115 -0.00023
Na8 -0.00093 -0.00075 0.00238
Sr1 0.00002 0.00473 -0.00010
Sr2 -0.00001 0.00181 0.00004
Te1 -0.00039 0.00398 -0.00277
Te2 -0.00018 0.00513 -0.00043
Te3 -0.00022 0.00209 -0.00044
Te4 0.00003 -0.00269 -0.00013

Na5 moved by 0.00256 -0.01478 0.00000; energy -50248.318710
F1 -0.00005 0.00169 0.00010
F2 -0.00003 0.00356 0.00010
F3 0.00061 -0.01078 0.00371
F4 0.00062 -0.00785 0.00311
Na1 -0.00015 -0.00986 0.00117
Na2 0.00002 -0.00196 0.00157
Na3 0.00112 0.00046 0.00420
Na4 0.00108 -0.00065 0.00415
Na5 -0.00477 0.04554 -0.01235
Na6 -0.00028 0.00811 -0.00036
Na7 0.00001 -0.00319 -0.00098
Na8 -0.00016 -0.00881 -0.00138
Sr1 -0.00001 -0.00434 -0.00002
Sr2 -0.00001 -0.00322 -0.00002
Te1 0.00106 -0.00874 -0.00151
Te2 0.00094 -0.00675 -0.00138
Te3 -0.00002 0.00307 -0.00006
Te4 0.00003 0.00375 -0.00006

Na5 moved by 0.00000 0.00000 0.01500; energy -50248.318729
F1 -0.00001 -0.00253 0.00001
F2 0.00001 -0.00065 0.00001
F3 0.00000 -0.00363 0.00728
F4 0.00000 -0.00065 0.00668
Na1 0.00000 -0.00081 -0.00205
Na2 0.00001 0.00029 0.00390
Na3 0.00000 -0.00487 0.00239
Na4 0.00000 -0.00589 0.00242
Na5 0.00000 0.01254 -0.04319
Na6 0.00000 -0.00037 0.01747
Na7 -0.00001 -0.00094 0.00135
Na8 0.00000 0.00046 -0.00460
Sr1 0.00000 0.00149 -0.00001
Sr2 0.00000 0.00260 -0.00001
Te1 0.00001 0.00081 0.00412
Te2 -0.00001 0.00281 0.00424
Te3 -0.00003 -0.00067 -0.00002
Te4 0.00003 0.00001 -0.00001

Sr1 moved by 0.00230 -0.01324 0.00666; energy -50248.318620
F1 0.00743 -0.02256 0.00391
F2 0.00001 0.00110 -0.00063
F3 -0.00003 0.00523 -0.00005
F4 0.00002 0.00279 -0.00004
Na1 0.00077 -0.00267 -0.00481
Na2 0.00002 -0.00410 -0.00087
Na3 -0.00001 -0.00477 0.00011
Na4 0.00001 -0.00179 -0.00004
Na5 -0.00001 -0.00338 -0.00181
Na6 -0.00001 -0.00340 0.00180
Na7 0.00078 -0.00746 0.00667
Na8 0.00001 -0.00454 0.00090
Sr1 -0.01131 0.05129 -0.02496
Sr2 0.00057 0.00497 0.00471
Te1 0.00002 0.00568 0.00030
Te2 0.00014 0.00825 0.00043
Te3 0.00117 -0.01477 0.00211
Te4 0.00044 -0.00988 0.01228

Sr1 moved by -0.00230 0.01324 -0.00666; energy -50248.318604
F1 -0.00683 0.02065 -0.00403
F2 0.00001 0.00076 0.00068
F3 0.00003 -0.00757 0.00005
F4 -0.00002 -0.00043 0.00004
Na1 -0.00075 0.00154 0.00736
Na2 -0.00001 0.00534 0.00340
Na3 0.00001 0.00582 -0.00010
Na4 -0.00001 0.00072 0.00003
Na5 0.00001 0.00337 0.00181
Na6 0.00001 0.00339 -0.00180
Na7 -0.00075 0.00617 -0.00914
Na8 -0.00001 0.00581 -0.00344
Sr1 0.01083 -0.05294 0.02469
Sr2 -0.00059 -0.00390 -0.00486
Te1 0.00000 -0.00756 -0.00029
Te2 -0.00015 -0.00649 -0.00041
Te3 -0.00139 0.01475 -0.00207
Te4 -0.00039 0.01056 -0.01192

Te1 moved by 0.00230 -0.01324 0.00666; energy -50248.318671
F1 -0.00003 -0.00494 -0.00018
F2 0.00085 -0.00727 -0.00080
F3 0.00100 0.00416 0.00727
F4 0.00048 -0.00610 -0.00047
Na1 0.00001 0.00271 0.00095
Na2 0.00107 -0.00560 0.00099
Na3 0.00040 -0.00439 0.00277
Na4 0.00018 -0.00426 0.00044
Na5 0.00087 -0.00630 0.00028
Na6 0.00084 -0.00749 0.00333
Na7 0.00000 0.00280 -0.00098
Na8 0.00111 -0.00737 0.00321
Sr1 0.00001 0.00606 0.00030
Sr2 0.00014 0.00786 0.00042
Te1 -0.00654 0.04565 -0.02354
Te2 -0.00021 -0.00464 0.00270
Te3 -0.00022 -0.00528 0.00291
Te4 0.00003 -0.00562 0.00041

Te1 moved by -0.00230 0.01324 -0.00666; energy -50248.318644
F1 0.00001 0.00306 0.00018
F2 -0.00081 0.00908 0.00078
F3 -0.00101 -0.00652 -0.00727
F4 -0.00049 0.00850 0.00048
Na1 -0.00001 -0.00393 0.00160
Na2 -0.00102 0.00685 0.00154
Na3 -0.00040 0.00546 -0.00278
Na4 -0.00018 0.00365 -0.00041
Na5 -0.00091 0.00628 -0.00025
Na6 -0.00096 0.00769 -0.00358
Na7 -0.00001 -0.00403 -0.00156
Na8 -0.00098 0.00840 -0.00550
Sr1 -0.00001 -0.00718 -0.00029
Sr2 -0.00015 -0.00688 -0.00042
Te1 0.00652 -0.04783 0.02351
Te2 0.00020 0.00655 -0.00276
Te3 0.00016 0.00456 -0.00285
Te4 0.00003 0.00630 -0.00041

Te3 moved by 0.00230 -0.01324 0.00666; energy -50248.318595
F1 0.00017 -0.01284 -0.00082
F2 0.00082 0.00589 0.00568
F3 0.00049 -0.00808 -0.00040
F4 0.00000 -0.00224 -0.00006
Na1 -0.00001 0.00244 0.00129
Na2 0.00089 -0.00488 0.00148
Na3 0.00020 -0.00190 0.00045
Na4 0.00000 0.00250 0.00012
Na5 0.00001 0.00308 0.00028
Na6 0.00001 0.00303 -0.00030
Na7 -0.00002 0.00256 -0.00131
Na8 0.00084 -0.00622 0.00214
Sr1 0.00137 -0.01562 0.00206
Sr2 0.00040 -0.00967 0.01229
Te1 -0.00018 -0.00584 0.00286
Te2 -0.00001 -0.00501 0.00041
Te3 -0.00515 0.05484 -0.02751
Te4 0.00019 -0.00204 0.00133

Te3 moved by -0.00230 0.01324 -0.00666; energy -50248.318586
F1 -0.00017 0.01080 0.00079
F2 -0.00081 -0.00403 -0.00570
F3 -0.00051 0.00577 0.00041
F4 0.00000 0.00461 0.00006
Na1 0.00001 -0.00367 0.00126
Na2 -0.00092 0.00610 0.00108
Na3 -0.00019 0.00334 -0.00042
Na4 0.00000 -0.00357 -0.00013
Na5 -0.00001 -0.00308 -0.00028
Na6 -0.00001 -0.00303 0.00030
Na7 0.00001 -0.00380 -0.00124
Na8 -0.00097 0.00766 -0.00493
Sr1 -0.00120 0.01390 -0.00212
Sr2 -0.00042 0.01077 -0.01191
Te1 0.00020 0.00400 -0.00290
Te2 -0.00001 0.00691 -0.00041
Te3 0.00511 -0.05539 0.02744
Te4 -0.00013 0.00272 -0.00131
```

The force constants are Φ(iα, jβ) = −ΔF(jβ)/Δu(iα), with the forces at rest taken off. In the first cell the force on F1 changes by -0.06816 eV/Å along its shift, so its spring that way is 0.06816/0.015 = 4.544 eV/Å² from this one sense. The two senses are averaged, and symmetry supplies the other atoms.

An exact Φ is symmetric, and each row sums to zero over the atoms, since moving the whole crystal costs nothing. The raw one is asymmetric by 0.00012 eV/Å² in root mean square and 0.0014 at most, and its sums miss zero by up to 0.00074. Both faults were taken out. That repair, weighted by the masses and applied to a mode's eigenvector, measures the mode's noise, which is taken as no less than the root-mean-square asymmetry divided by the mode's mean mass, weighted by the squared displacements. For the lowest mode its size is 2.99e-05 eV/Å²/amu, which is worth 521.47 × √2.99e-05 = 2.8 cm⁻¹. A mode whose frequency is under its own noise can't be told from zero.

Each site's own block of Φ gives the springs that hold it when all other atoms stand still, and the frequencies at which it would rattle alone:

| Site | Atoms | Principal springs (eV/Å²) | Lone frequencies (cm⁻¹) |
| --- | --- | --- | --- |
| F1 | 2 | 3.45 4.27 4.74 | 222 247 260 |
| F3 | 2 | 3.50 3.75 4.07 | 224 232 241 |
| Na1 | 4 | 1.84 2.01 5.06 | 147 154 245 |
| Na3 | 2 | 1.63 1.90 4.27 | 139 150 225 |
| Na5 | 2 | 1.86 2.14 3.82 | 148 159 213 |
| Sr1 | 2 | 3.72 3.94 4.82 | 108 111 122 |
| Te1 | 2 | 2.85 3.53 3.53 | 78 87 87 |
| Te3 | 2 | 2.23 4.12 4.16 | 69 94 94 |

## The modes

Dividing Φ by the square roots of the two masses gives the dynamical matrix, whose eigenvalues are the squared frequencies. Three are the crystal's rigid translations, which leaves 51 optical modes. The matrix was first split by the point group's representations, so that each mode has a label however close two frequencies lie. By symmetry the optical modes are 8Ag + 7B1g + B2g + 8B3g, allowed in Raman spectra alone; 9B1u + 9B2u + 7B3u, allowed in infrared spectra alone; 2Au, allowed in neither.

For the highest mode the eigenvalue is 0.3623 eV/Å²/amu, and 521.47 × √0.3623 = 313.9 cm⁻¹. These are transverse frequencies, without the field of a long polar wave. The number of atoms that take part is the inverse of the sum of the squares of their shares of the kinetic energy.

| Mode | cm⁻¹ | THz | Symmetry | Allowed in | Atoms taking part | Kinetic energy and motion |
| --- | --- | --- | --- | --- | --- | --- |
| 1 | 50.7 | 1.52 | B3g | Raman | 9.2 | Te 57%, Na 19% |
| 2 | 56.7 | 1.70 | B1g | Raman | 7.2 | Te 72% |
| 3 | 59.9 | 1.79 | B1u | infrared | 7.9 | Te 60%, Sr 23% |
| 4 | 59.9 | 1.80 | B3u | infrared | 6.4 | Te 77% |
| 5 | 68.9 | 2.07 | B2u | infrared | 5.0 | Te 70%, Sr 27% |
| 6 | 69.5 | 2.08 | B1g | Raman | 4.4 | Te 89% |
| 7 | 74.5 | 2.23 | Ag | Raman | 4.6 | Te 47%, Sr 46% |
| 8 | 82.4 | 2.47 | Ag | Raman | 2.3 | Te 95% |
| 9 | 82.9 | 2.49 | B3g | Raman | 5.0 | Te 79% |
| 10 | 88.4 | 2.65 | B1g | Raman | 4.2 | Sr 62%, Te 29% |
| 11 | 90.2 | 2.70 | B3u | infrared | 4.6 | Sr 56%, Te 34% |
| 12 | 95.6 | 2.87 | B1u | infrared | 7.3 | Na 88% |
| 13 | 96.8 | 2.90 | Ag | Raman | 4.9 | Te 47%, Sr 43% |
| 14 | 110.4 | 3.31 | B2u | infrared | 5.5 | Te 56%, Sr 24%, Na 18% |
| 15 | 111.8 | 3.35 | B3g | Raman | 8.1 | Na 69%, Sr 22% |
| 16 | 116.4 | 3.49 | B1u | infrared | 9.5 | Na 54%, Te 35% |
| 17 | 120.5 | 3.61 | B1u | infrared | 6.4 | Te 39%, Sr 39%, Na 22% |
| 18 | 121.0 | 3.63 | B3u | infrared | 8.4 | Na 54%, Te 33% |
| 19 | 124.5 | 3.73 | B3g | Raman | 10.7 | Te 42%, Na 35% |
| 20 | 128.6 | 3.86 | B1u | infrared | 8.8 | Na 86% |
| 21 | 131.1 | 3.93 | B2u | infrared | 4.3 | Na 85% |
| 22 | 131.7 | 3.95 | B3g | Raman | 5.3 | Na 59%, Sr 28% |
| 23 | 133.3 | 4.00 | B1g | Raman | 10.4 | Na 67%, F 19% |
| 24 | 136.3 | 4.09 | Ag | Raman | 2.8 | Na 88% |
| 25 | 139.7 | 4.19 | Au | silent | 5.6 | Na 100% |
| 26 | 143.2 | 4.29 | B2g | Raman | 4.0 | Na 100% |
| 27 | 145.1 | 4.35 | B2u | infrared | 11.5 | Na 56%, Sr 17% |
| 28 | 147.4 | 4.42 | Au | silent | 5.0 | Na 100% |
| 29 | 151.8 | 4.55 | B3u | infrared | 6.6 | Na 95% |
| 30 | 158.5 | 4.75 | B1u | infrared | 8.7 | Na 62%, F 32% |
| 31 | 167.9 | 5.03 | Ag | Raman | 7.1 | Na 72%, F 21% |
| 32 | 168.0 | 5.04 | B3g | Raman | 9.5 | Na 59%, F 31% |
| 33 | 180.1 | 5.40 | B1g | Raman | 8.2 | Na 75%, F 24% |
| 34 | 193.1 | 5.79 | B1u | infrared | 5.4 | Na 84%, F 16% |
| 35 | 196.4 | 5.89 | B3u | infrared | 8.0 | Na 75%, F 25% |
| 36 | 201.3 | 6.04 | B2u | infrared | 11.5 | Na 68%, F 31% |
| 37 | 203.3 | 6.09 | B2u | infrared | 6.3 | Na 85% |
| 38 | 230.5 | 6.91 | B3g | Raman | 2.8 | F 95%; stretches Na–F |
| 39 | 231.4 | 6.94 | Ag | Raman | 7.9 | Na 49%, F 44% |
| 40 | 238.6 | 7.15 | B1u | infrared | 4.3 | F 80%, Na 19%; stretches Na–F |
| 41 | 242.5 | 7.27 | Ag | Raman | 4.7 | F 67%, Na 31%; stretches Na–F |
| 42 | 243.6 | 7.30 | B2u | infrared | 4.9 | Na 74%, F 23% |
| 43 | 262.9 | 7.88 | B3u | infrared | 2.6 | F 87% |
| 44 | 263.4 | 7.90 | B1g | Raman | 2.6 | F 87% |
| 45 | 267.1 | 8.01 | B2u | infrared | 4.8 | F 61%, Na 36%; stretches Na–F |
| 46 | 280.5 | 8.41 | B3g | Raman | 6.4 | Na 51%, F 49%; stretches Na–F |
| 47 | 282.3 | 8.46 | B1u | infrared | 7.2 | Na 53%, F 47%; stretches Na–F |
| 48 | 289.9 | 8.69 | B1g | Raman | 3.9 | F 56%, Na 44%; stretches Na–F |
| 49 | 290.2 | 8.70 | B3u | infrared | 4.0 | F 56%, Na 44%; stretches Na–F |
| 50 | 309.1 | 9.27 | B2u | infrared | 6.2 | Na 55%, F 44%; stretches Na–F |
| 51 | 313.9 | 9.41 | Ag | Raman | 6.5 | F 52%, Na 47%; stretches Na–F |

The eigenvectors of the lowest and highest modes follow, weighted by mass and of unit length, with one partner of any degenerate set:

| Atom | 51 cm⁻¹ (B3g) | 57 cm⁻¹ (B1g) | 60 cm⁻¹ (B1u) | 309 cm⁻¹ (B2u) | 314 cm⁻¹ (Ag) |
| --- | --- | --- | --- | --- | --- |
| F1 | 0.000 0.000 -0.197 | 0.120 0.000 0.000 | 0.000 0.000 0.061 | 0.000 0.471 0.000 | 0.000 -0.468 0.000 |
| F2 | 0.000 0.000 0.197 | -0.120 0.000 0.000 | 0.000 0.000 0.061 | 0.000 0.471 0.000 | 0.000 0.468 0.000 |
| F3 | 0.000 0.000 0.114 | -0.091 0.000 0.000 | 0.000 0.000 -0.126 | 0.000 -0.007 0.000 | 0.000 0.206 0.000 |
| F4 | 0.000 0.000 -0.114 | 0.091 0.000 0.000 | 0.000 0.000 -0.126 | 0.000 -0.007 0.000 | 0.000 -0.206 0.000 |
| Na1 | 0.000 0.014 -0.204 | 0.169 0.000 0.000 | 0.000 0.018 -0.013 | 0.000 -0.233 -0.264 | 0.000 0.275 0.201 |
| Na2 | 0.000 0.014 0.204 | -0.169 0.000 0.000 | 0.000 -0.018 -0.013 | 0.000 -0.233 0.264 | 0.000 -0.275 0.201 |
| Na3 | 0.000 0.000 0.115 | -0.099 0.000 0.000 | 0.000 0.000 -0.141 | 0.000 0.059 0.000 | 0.000 -0.032 0.000 |
| Na4 | 0.000 0.000 -0.115 | 0.099 0.000 0.000 | 0.000 0.000 -0.141 | 0.000 0.059 0.000 | 0.000 0.032 0.000 |
| Na5 | 0.000 0.000 0.000 | 0.000 0.000 0.000 | 0.000 -0.025 -0.210 | 0.000 0.145 -0.046 | 0.000 0.000 0.000 |
| Na6 | 0.000 0.000 0.000 | 0.000 0.000 0.000 | 0.000 0.025 -0.210 | 0.000 0.145 0.046 | 0.000 0.000 0.000 |
| Na7 | 0.000 -0.014 -0.204 | 0.169 0.000 0.000 | 0.000 -0.018 -0.013 | 0.000 -0.233 0.264 | 0.000 0.275 -0.201 |
| Na8 | 0.000 -0.014 0.204 | -0.169 0.000 0.000 | 0.000 0.018 -0.013 | 0.000 -0.233 -0.264 | 0.000 -0.275 -0.201 |
| Sr1 | 0.000 0.000 -0.254 | 0.225 0.000 0.000 | 0.000 0.000 0.342 | 0.000 -0.031 0.000 | 0.000 0.047 0.000 |
| Sr2 | 0.000 0.000 0.254 | -0.225 0.000 0.000 | 0.000 0.000 0.342 | 0.000 -0.031 0.000 | 0.000 -0.047 0.000 |
| Te1 | 0.000 0.000 0.315 | -0.425 0.000 0.000 | 0.000 0.000 -0.432 | 0.000 -0.035 0.000 | 0.000 0.023 0.000 |
| Te2 | 0.000 0.000 -0.315 | 0.425 0.000 0.000 | 0.000 0.000 -0.432 | 0.000 -0.035 0.000 | 0.000 -0.023 0.000 |
| Te3 | 0.000 0.000 0.433 | -0.423 0.000 0.000 | 0.000 0.000 0.334 | 0.000 -0.006 0.000 | 0.000 0.053 0.000 |
| Te4 | 0.000 0.000 -0.433 | 0.423 0.000 0.000 | 0.000 0.000 0.334 | 0.000 -0.006 0.000 | 0.000 -0.053 0.000 |

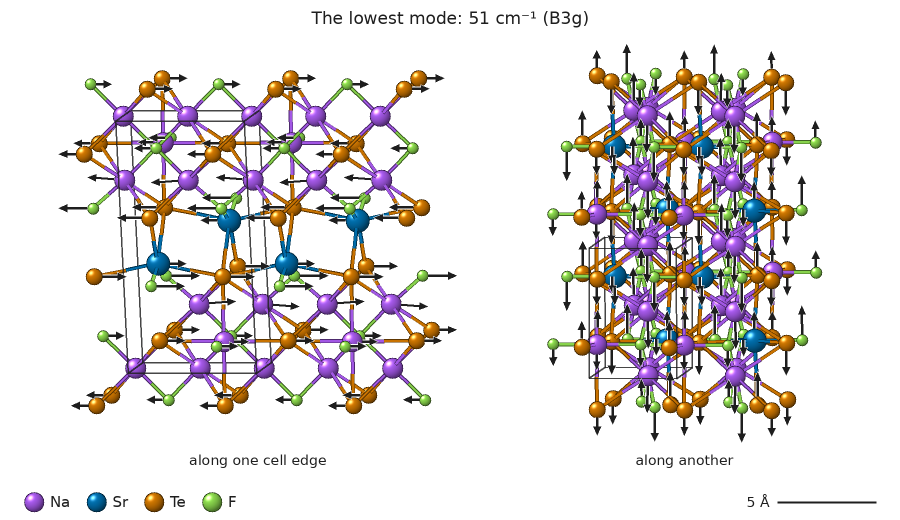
The lowest mode of polymorph F1 of Na4SrTe2F2, at 51 cm⁻¹ (B3g). Its kinetic energy and motion: Te 57%, Na 19%. The arrows give the atoms' displacements, much enlarged and seen along two edges of the cell. Those under 15% of the largest are left out.

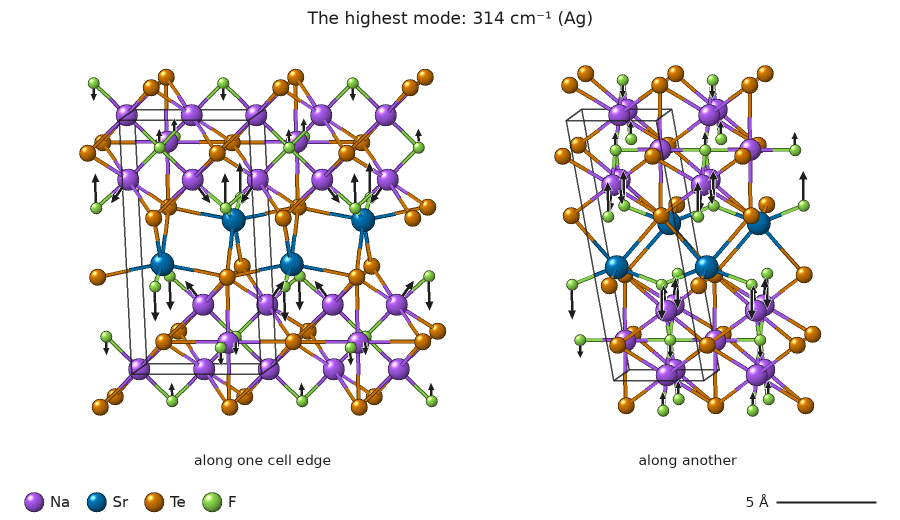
The highest mode of polymorph F1 of Na4SrTe2F2, at 314 cm⁻¹ (Ag). Its kinetic energy and motion: F 52%, Na 47%; stretches Na–F. The arrows give the atoms' displacements, much enlarged and seen along two edges of the cell. Those under 15% of the largest are left out.

## Convergence and error bars

To test the settings, a mode was frozen in, by 0.03 Å for the atom that moves most, in both senses. The table has its normal coordinate Q in Å √amu, and the returned forces projected on it, in eV/(Å √amu). The frequency is 521.47 times the root of (F₋ − F₊)/2Q.

| Mode | k-mesh | Cutoff (eV) | Q | F₊ | F₋ | cm⁻¹ |
| --- | --- | --- | --- | --- | --- | --- |
| 110 cm⁻¹ (B2u) | 5×4×2 | 500 | 0.64717 | -0.029035 | 0.029035 | 110.45 |
| 110 cm⁻¹ (B2u) | 8×5×3 | 500 | 0.64717 | -0.029052 | 0.029052 | 110.49 |
| 110 cm⁻¹ (B2u) | 5×4×2 | 650 | 0.64717 | -0.029038 | 0.029038 | 110.46 |
| 314 cm⁻¹ (Ag) | 5×4×2 | 500 | 0.27928 | -0.097723 | 0.105207 | 314.32 |
| 314 cm⁻¹ (Ag) | 8×5×3 | 500 | 0.27928 | -0.097664 | 0.105269 | 314.32 |
| 314 cm⁻¹ (Ag) | 5×4×2 | 650 | 0.27928 | -0.097603 | 0.104873 | 313.96 |

So the mode at 110 cm⁻¹ (B2u) moves by 0.03 for the finer mesh, 0.01 for the higher cutoff, 0.10 for freezing the mode in place of single atoms and 0.01 for the noise in the force constants, which add in quadrature to ±0.2 cm⁻¹.

So the mode at 314 cm⁻¹ (Ag) moves by 0.00 for the finer mesh, 0.35 for the higher cutoff, 0.42 for freezing the mode in place of single atoms and 0.01 for the noise in the force constants, which add in quadrature to ±0.6 cm⁻¹.

The error bars are numerical, and rounded up. They leave out the functional's own error, which is usually the larger, and all effects of temperature.

## Against the learned potential

The search for structures calculated the same modes in its learned interatomic potential, which is neither PET-MAD nor PET-OMat, and returned the frequencies in the last column.

| Place | DFT (cm⁻¹) | Potential (cm⁻¹) |
| --- | --- | --- |
| 1 | 51 | 51 |
| 2 | 57 | 57 |
| 3 | 60 | 59 |
| 4 | 60 | 59 |
| 5 | 69 | 67 |
| 6 | 69 | 69 |
| 7 | 75 | 75 |
| 8 | 82 | 81 |
| 9 | 83 | 82 |
| 10 | 88 | 89 |
| 11 | 90 | 91 |
| 12 | 96 | 92 |
| 13 | 97 | 97 |
| 14 | 110 | 108 |
| 15 | 112 | 109 |
| 16 | 116 | 115 |
| 17 | 121 | 120 |
| 18 | 121 | 120 |
| 19 | 125 | 124 |
| 20 | 129 | 126 |
| 21 | 131 | 127 |
| 22 | 132 | 130 |
| 23 | 133 | 131 |
| 24 | 136 | 132 |
| 25 | 140 | 137 |
| 26 | 143 | 140 |
| 27 | 145 | 145 |
| 28 | 147 | 145 |
| 29 | 152 | 150 |
| 30 | 158 | 158 |
| 31 | 168 | 167 |
| 32 | 168 | 169 |
| 33 | 180 | 181 |
| 34 | 193 | 193 |
| 35 | 196 | 198 |
| 36 | 201 | 203 |
| 37 | 203 | 204 |
| 38 | 230 | 228 |
| 39 | 231 | 231 |
| 40 | 239 | 233 |
| 41 | 242 | 243 |
| 42 | 244 | 244 |
| 43 | 263 | 263 |
| 44 | 263 | 264 |
| 45 | 267 | 264 |
| 46 | 281 | 280 |
| 47 | 282 | 282 |
| 48 | 290 | 288 |
| 49 | 290 | 288 |
| 50 | 309 | 311 |
| 51 | 314 | 315 |

Paired in order of frequency, the learned potential's 51 optical modes differ from DFT's by 2 cm⁻¹ in root mean square, and by 5 at most. Above 100 cm⁻¹ the potential is 0.6% lower at the median. Its lowest is 51 cm⁻¹ and its highest 315. Each method is on its own relaxed cell.

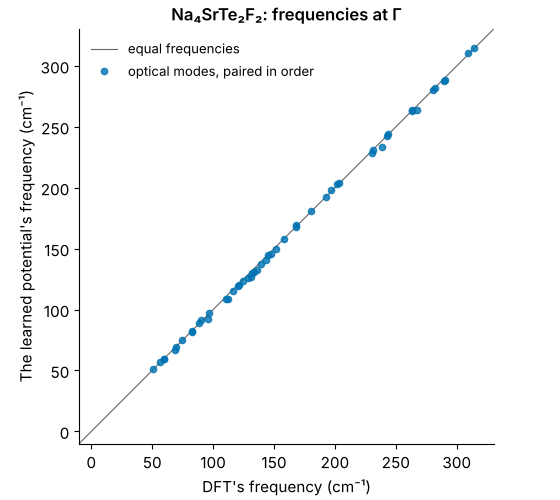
The optical frequencies at Γ of polymorph F1 of Na4SrTe2F2, in the learned potential against DFT, paired in order of frequency and not by symmetry. An imaginary frequency is drawn as negative.

```
Our DFT code, r²SCAN+rVV10, a relaxation of the cell and the atoms: 18 atoms (Cmcm at rest), 5×4×2 k-points, 500 eV, 4 s on one NVIDIA H100 GPU
Our DFT code, r²SCAN+rVV10, the forces and stress at rest: 18 atoms (Cmcm at rest), 5×4×2 k-points, 500 eV, 3 s on one NVIDIA H100 GPU
Our DFT code, r²SCAN+rVV10, the forces of a displaced cell: 18 atoms (Cmcm at rest), 5×4×2 k-points, 500 eV, 3 s (median of 18 runs) on one NVIDIA H100 GPU
Our DFT code, r²SCAN+rVV10, the forces of a frozen mode: 18 atoms (Cmcm at rest), 5×4×2 k-points, 500 eV, 3 s (median of 4 runs) on one NVIDIA H100 GPU
Our DFT code, r²SCAN+rVV10, the forces of a frozen mode: 18 atoms (Cmcm at rest), 8×5×3 k-points, 500 eV, 3 s (median of 4 runs) on one NVIDIA H100 GPU
Our DFT code, r²SCAN+rVV10, the forces of a frozen mode: 18 atoms (Cmcm at rest), 5×4×2 k-points, 650 eV, 3 s (median of 4 runs) on one NVIDIA H100 GPU
```

## Limits

Only Γ was calculated, so these modes say nothing of distortions that enlarge the cell. They are harmonic, at 0 K.
